# Powder patterns and thermal motion: V2Fe5Te2S8, polymorph F2

DFT here is VASP in r²SCAN+rVV10.

The nominal charges in V2Fe5Te2S8 are V +5, Fe +2, Te -2 and S -2.

The phonons here are calculated in the learned interatomic potential that was used for the structure search.

A powder pattern is how a laboratory would recognise the phase. The lines' places follow from the cell by Bragg's law, λ = 2d sin θ, and their strengths from the structure factor F = Σ f·exp(−2π² g·U·g)·exp(2πi g·r), summed over the atoms. Here g is the reciprocal vector of length 1/d, r an atom's place, U its tensor of mean square displacements, and f its scattering strength. For X-rays f starts at the atomic number and falls with sin θ/λ, and for neutrons it's a fixed length, which doesn't grow with the atomic number. Both come from standard tables for neutral, natural atoms. The wavelength is set to λ = 1.5406 Å (copper Kα₁) throughout.

Polymorph F2's values are those of ordering F2-1 (C2/m, 17 atoms) alone. It stands for 97% of the weight at 300 K, which is its own and that of any other orderings that weren't calculated and are assigned to it. It is periodic, so disorder among the sites isn't included.

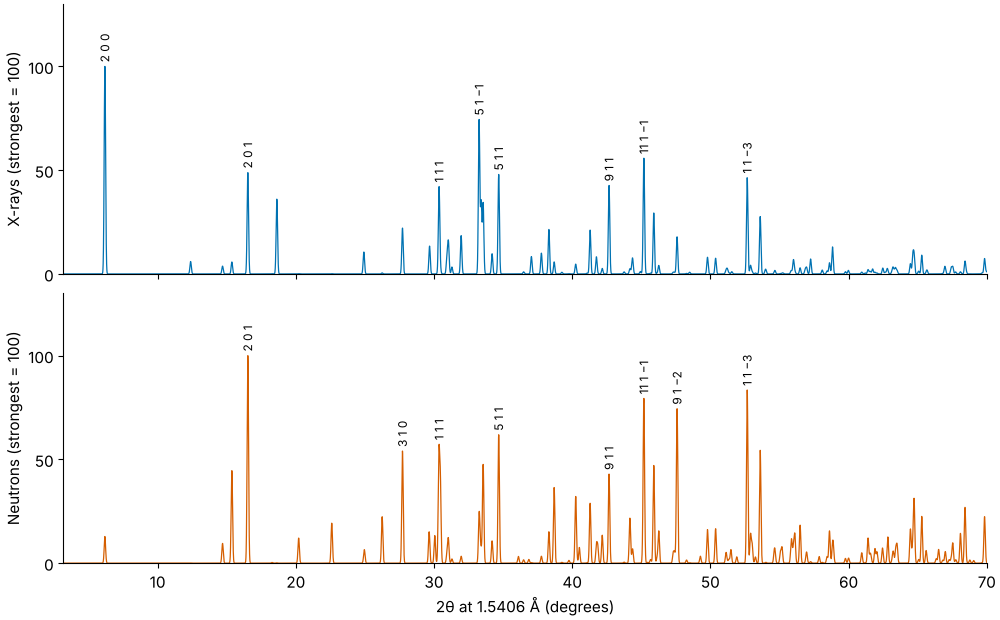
The calculated powder pattern of F2, for X-rays (top) and neutrons (bottom). Lines are given a full width of 0.12°, and some strong peaks are labelled, in the conventional cell of F2, by the reflection that adds the most at their top.

## Polymorph F2

DFT's static cell, in C2/m, has a = 28.603, b = 3.392 and c = 6.023 Å, with α = 90.0°, β = 96.0° and γ = 90.0°. The thermal strain comes from the learned potential's phonons in twelve strained cells. To first order it is the elastic compliance times Σ E·γ/V, where E is a mode's energy with its zero-point part, γ its Grüneisen tensor and V the volume. At 300 K that gives 0.35%, 0.73% and 0.49% along a, b and c. The cell then has a = 28.704, b = 3.417 and c = 6.053 Å, with α = 90.0°, β = 95.8° and γ = 90.0°, which is 1.6% larger in volume. The fractional coordinates are left as DFT's.

### Thermal motion

An atom of mass m has U = Σ E·e·e*/(m·ω²), averaged over the mesh's wave vectors and summed over the branches, where E is a mode's energy with its zero-point part and e the atom's part of its eigenvector. These come from the learned potential's harmonic phonons, on a mesh of 20×10×4. A finite mesh misses a little of the longest waves' motion. At 300 K the distinct sites have the following, in Å², with B = 8π²U for the mean.

| Element and Wyckoff letter | x | y | z | Least U | Middle | Greatest | Mean U | B |
| --- | --- | --- | --- | --- | --- | --- | --- | --- |
| S i | 0.9565 | 0.4995 | 0.8269 | 0.0059 | 0.0069 | 0.0076 | 0.0068 | 0.53 |
| S i | 0.9443 | 0.9996 | 0.3248 | 0.0059 | 0.0063 | 0.0076 | 0.0066 | 0.52 |
| S i | 0.8485 | 0.9995 | 0.6306 | 0.0060 | 0.0067 | 0.0080 | 0.0069 | 0.54 |
| S i | 0.8563 | 0.4995 | 0.1162 | 0.0060 | 0.0061 | 0.0071 | 0.0064 | 0.50 |
| V i | 0.9072 | 0.9996 | 0.9327 | 0.0057 | 0.0064 | 0.0084 | 0.0068 | 0.54 |
| Fe d | 0.0002 | 0.4998 | 0.5000 | 0.0070 | 0.0085 | 0.0086 | 0.0080 | 0.63 |
| Fe i | 0.8984 | 0.4994 | 0.5256 | 0.0074 | 0.0084 | 0.0095 | 0.0084 | 0.67 |
| Fe i | 0.8108 | 0.9996 | 0.9436 | 0.0050 | 0.0068 | 0.0085 | 0.0068 | 0.53 |
| Te i | 0.7496 | 0.4997 | 0.7641 | 0.0070 | 0.0077 | 0.0079 | 0.0075 | 0.59 |

| T (K) | Mean U of S | Mean U of V | Mean U of Fe | Mean U of Te |
| --- | --- | --- | --- | --- |
| 0 | 0.0023 | 0.0020 | 0.0020 | 0.0014 |
| 100 | 0.0031 | 0.0029 | 0.0031 | 0.0028 |
| 200 | 0.0048 | 0.0048 | 0.0053 | 0.0051 |
| 300 | 0.0067 | 0.0068 | 0.0077 | 0.0075 |
| 400 | 0.0086 | 0.0090 | 0.0101 | 0.0100 |
| 600 | 0.0127 | 0.0133 | 0.0150 | 0.0149 |
| 900 | 0.0189 | 0.0198 | 0.0224 | 0.0223 |

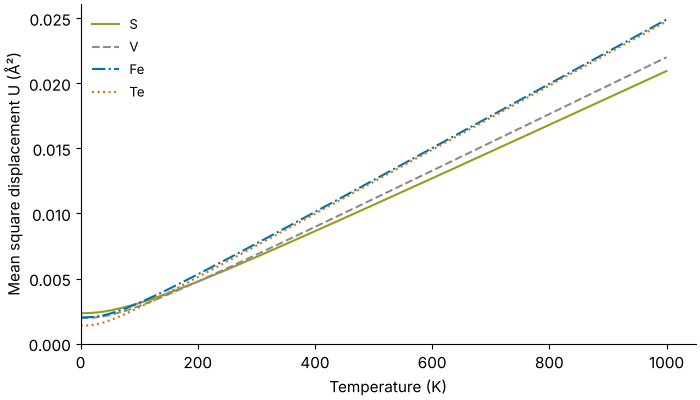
The harmonic mean square displacement along one direction in F2, averaged over directions and over each element's atoms. What remains at 0 K is zero-point motion.

### The strongest X-ray line, worked through

For 2 0 0, d = 14.2794 Å, so 2θ = 6.18° and sin θ/λ = 0.0350 per Å. Each element's sum is over its atoms in the calculated cell of 17, and holds their phases and thermal factors.

| Element | f (electrons) | Sum, real part | Imaginary part |
| --- | --- | --- | --- |
| S | 15.74 | 2.102 | 0.000 |
| V | 22.60 | 0.783 | 0.000 |
| Fe | 25.65 | 0.127 | 0.000 |
| Te | 51.45 | −1.999 | 0.000 |

Adding f times each sum gives |F| = 48.8 electrons. The line's strength is |F|² times the number of equivalent reflections, 2, times the Lorentz and polarisation factor (1 + cos²2θ)/(sin²θ·cos θ) = 684.3. Neutrons have the same form without the factor 1 + cos²2θ.

### Lines

From 2θ = 3.1° to 70°, 142 distinct reflections reach 1% of the strongest for X-rays or for neutrons. Reflections that overlap are listed apart.

| h k l | d (Å) | 2θ (°) | Equivalents | X-ray F (electrons) | X-ray strength (strongest = 100) | Neutron F (fm) | Neutron strength (strongest = 100) |
| --- | --- | --- | --- | --- | --- | --- | --- |
| 2 0 0 | 14.2794 | 6.18 | 2 | 48.8 | 100.0 | 4.7 | 12.8 |
| 4 0 0 | 7.1397 | 12.39 | 2 | 24.0 | 6.0 | 0.7 | 0.1 |
| 0 0 1 | 6.0220 | 14.70 | 2 | 22.7 | 3.8 | 9.6 | 9.5 |
| 2 0 −1 | 5.7596 | 15.37 | 2 | 29.4 | 5.8 | 21.7 | 44.6 |
| 2 0 1 | 5.3594 | 16.53 | 2 | 92.1 | 48.9 | 34.8 | 100.0 |
| 6 0 0 | 4.7598 | 18.63 | 2 | 89.4 | 36.0 | 1.6 | 0.2 |
| 4 0 1 | 4.3911 | 20.21 | 2 | 5.7 | 0.1 | 14.7 | 12.1 |
| 6 0 −1 | 3.9311 | 22.60 | 2 | 6.5 | 0.1 | 20.7 | 19.2 |
| 8 0 0 | 3.5699 | 24.92 | 2 | 65.4 | 10.5 | 5.4 | 1.1 |
| 6 0 1 | 3.5642 | 24.96 | 2 | 4.4 | 0.0 | 12.4 | 5.7 |
| 1 1 0 | 3.3925 | 26.25 | 4 | 10.6 | 0.5 | 18.3 | 22.3 |
| 3 1 0 | 3.2159 | 27.72 | 4 | 58.8 | 13.6 | 21.2 | 27.1 |
| 8 0 −1 | 3.2157 | 27.72 | 2 | 65.9 | 8.5 | 29.9 | 26.9 |
| 0 0 2 | 3.0110 | 29.65 | 2 | 4.5 | 0.0 | 23.0 | 14.1 |
| 2 0 −2 | 3.0078 | 29.68 | 2 | 88.8 | 13.4 | 6.7 | 1.2 |
| 1 1 −1 | 2.9709 | 30.06 | 4 | 0.3 | 0.0 | 16.0 | 13.3 |
| 8 0 1 | 2.9439 | 30.34 | 2 | 53.8 | 4.7 | 31.0 | 24.6 |
| 1 1 1 | 2.9409 | 30.37 | 4 | 108.2 | 37.9 | 24.2 | 29.8 |
| 5 1 0 | 2.9322 | 30.46 | 4 | 23.7 | 1.8 | 27.0 | 36.8 |
| 2 0 2 | 2.8882 | 30.94 | 2 | 72.3 | 8.1 | 13.0 | 4.2 |
| 4 0 −2 | 2.8798 | 31.03 | 2 | 73.8 | 8.4 | 19.0 | 8.8 |
| 3 1 −1 | 2.8775 | 31.05 | 4 | 48.7 | 7.3 | 8.0 | 3.1 |
| 10 0 0 | 2.8559 | 31.30 | 2 | 46.9 | 3.3 | 9.2 | 2.0 |
| 3 1 1 | 2.7977 | 31.96 | 4 | 79.8 | 18.4 | 8.5 | 3.3 |
| 5 1 −1 | 2.6914 | 33.26 | 4 | 166.6 | 73.8 | 22.1 | 20.9 |
| 10 0 −1 | 2.6870 | 33.32 | 2 | 18.8 | 0.5 | 17.5 | 6.5 |
| 4 0 2 | 2.6797 | 33.41 | 2 | 161.0 | 34.1 | 16.7 | 5.9 |
| 6 0 −2 | 2.6685 | 33.56 | 2 | 161.1 | 33.8 | 47.4 | 47.4 |
| 7 1 0 | 2.6195 | 34.20 | 4 | 62.4 | 9.8 | 16.2 | 10.7 |
| 5 1 1 | 2.5845 | 34.68 | 4 | 140.5 | 47.9 | 39.4 | 61.8 |
| 10 0 1 | 2.4856 | 36.11 | 2 | 0.5 | 0.0 | 13.2 | 3.2 |
| 7 1 −1 | 2.4608 | 36.48 | 4 | 21.6 | 1.0 | 6.6 | 1.6 |
| 6 0 2 | 2.4365 | 36.86 | 2 | 1.0 | 0.0 | 10.0 | 1.8 |
| 8 0 −2 | 2.4247 | 37.05 | 2 | 89.3 | 8.4 | 3.8 | 0.3 |
| 12 0 0 | 2.3799 | 37.77 | 2 | 99.8 | 10.0 | 14.0 | 3.3 |
| 7 1 1 | 2.3474 | 38.31 | 4 | 104.9 | 21.4 | 21.4 | 15.1 |
| 9 1 0 | 2.3252 | 38.69 | 4 | 55.2 | 5.8 | 33.5 | 36.4 |
| 1 1 −2 | 2.2653 | 39.76 | 4 | 7.9 | 0.1 | 6.6 | 1.3 |
| 1 1 2 | 2.2388 | 40.25 | 4 | 51.1 | 4.6 | 31.4 | 29.8 |
| 3 1 −2 | 2.2361 | 40.30 | 4 | 13.0 | 0.3 | 11.0 | 3.7 |
| 9 1 −1 | 2.2248 | 40.51 | 4 | 1.3 | 0.0 | 15.9 | 7.6 |
| 10 0 −2 | 2.1845 | 41.30 | 2 | 160.0 | 21.1 | 44.6 | 28.8 |
| 3 1 2 | 2.1618 | 41.75 | 4 | 71.5 | 8.2 | 17.3 | 8.5 |
| 5 1 −2 | 2.1569 | 41.85 | 4 | 9.0 | 0.1 | 16.6 | 7.8 |
| 12 0 1 | 2.1411 | 42.17 | 2 | 58.1 | 2.7 | 31.1 | 13.5 |
| 9 1 1 | 2.1174 | 42.67 | 4 | 166.7 | 42.6 | 39.6 | 42.9 |
| 5 1 2 | 2.0486 | 44.17 | 4 | 41.6 | 2.5 | 29.0 | 21.6 |
| 7 1 −2 | 2.0425 | 44.31 | 4 | 37.4 | 2.0 | 6.3 | 1.0 |
| 14 0 0 | 2.0399 | 44.37 | 2 | 97.3 | 6.6 | 22.3 | 6.4 |
| 2 0 −3 | 2.0159 | 44.93 | 2 | 41.2 | 1.2 | 0.7 | 0.0 |
| 0 0 3 | 2.0073 | 45.13 | 2 | 38.6 | 1.0 | 18.3 | 4.2 |
| 11 1 −1 | 2.0051 | 45.19 | 4 | 202.3 | 55.2 | 55.8 | 76.9 |
| 4 0 −3 | 1.9850 | 45.67 | 2 | 25.8 | 0.4 | 12.0 | 1.7 |
| 10 0 2 | 1.9754 | 45.90 | 2 | 212.5 | 29.4 | 62.5 | 47.0 |
| 12 0 −2 | 1.9656 | 46.15 | 2 | 24.0 | 0.4 | 14.9 | 2.7 |
| 2 0 3 | 1.9608 | 46.26 | 2 | 80.0 | 4.1 | 36.0 | 15.4 |
| 6 0 −3 | 1.9199 | 47.31 | 2 | 35.7 | 0.8 | 20.3 | 4.7 |
| 7 1 2 | 1.9161 | 47.41 | 4 | 22.9 | 0.6 | 14.5 | 4.8 |
| 9 1 −2 | 1.9095 | 47.58 | 4 | 106.0 | 13.5 | 44.8 | 45.3 |
| 11 1 1 | 1.9090 | 47.60 | 4 | 61.5 | 4.5 | 36.3 | 29.7 |
| 4 0 3 | 1.8838 | 48.27 | 2 | 21.3 | 0.3 | 11.7 | 1.5 |
| 13 1 0 | 1.8479 | 49.27 | 4 | 4.6 | 0.0 | 12.5 | 3.4 |
| 8 0 −3 | 1.8299 | 49.79 | 2 | 121.9 | 8.0 | 39.3 | 16.2 |
| 13 1 −1 | 1.8100 | 50.38 | 4 | 84.8 | 7.6 | 28.4 | 16.6 |
| 16 0 0 | 1.7849 | 51.13 | 2 | 56.1 | 1.6 | 22.3 | 5.0 |
| 12 0 2 | 1.7821 | 51.22 | 2 | 67.5 | 2.3 | 8.4 | 0.7 |
| 9 1 2 | 1.7782 | 51.34 | 4 | 22.6 | 0.5 | 9.5 | 1.8 |
| 14 0 −2 | 1.7735 | 51.49 | 2 | 3.1 | 0.0 | 25.6 | 6.5 |
| 11 1 −2 | 1.7716 | 51.55 | 4 | 32.9 | 1.1 | 0.8 | 0.0 |
| 16 0 −1 | 1.7602 | 51.91 | 2 | 8.2 | 0.0 | 17.6 | 3.0 |
| 1 1 −3 | 1.7366 | 52.66 | 4 | 220.8 | 46.4 | 66.1 | 83.4 |
| 3 1 −3 | 1.7293 | 52.90 | 4 | 65.9 | 4.1 | 26.7 | 13.5 |
| 13 1 1 | 1.7262 | 53.01 | 4 | 15.7 | 0.2 | 10.4 | 2.1 |
| 10 0 −3 | 1.7258 | 53.02 | 2 | 43.6 | 0.9 | 27.2 | 7.0 |
| 1 1 3 | 1.7187 | 53.26 | 4 | 21.9 | 0.4 | 12.6 | 3.0 |
| 0 2 0 | 1.7083 | 53.60 | 2 | 245.8 | 27.6 | 76.5 | 54.3 |
| 5 1 −3 | 1.6976 | 53.97 | 4 | 37.1 | 1.2 | 0.8 | 0.0 |
| 2 2 0 | 1.6963 | 54.02 | 4 | 38.5 | 1.3 | 4.6 | 0.4 |
| 8 0 3 | 1.6791 | 54.61 | 2 | 24.1 | 0.3 | 20.2 | 3.7 |
| 3 1 3 | 1.6775 | 54.67 | 4 | 42.4 | 1.6 | 16.6 | 4.9 |
| 16 0 1 | 1.6664 | 55.07 | 2 | 21.5 | 0.2 | 24.3 | 5.3 |
| 15 1 0 | 1.6632 | 55.18 | 4 | 14.1 | 0.2 | 20.5 | 7.4 |
| 7 1 −3 | 1.6453 | 55.83 | 4 | 37.7 | 1.2 | 17.1 | 5.1 |
| 11 1 2 | 1.6440 | 55.88 | 4 | 23.5 | 0.5 | 19.5 | 6.6 |
| 0 2 1 | 1.6435 | 55.90 | 4 | 14.2 | 0.2 | 8.9 | 1.4 |
| 15 1 −1 | 1.6405 | 56.01 | 4 | 90.4 | 6.8 | 20.8 | 7.5 |
| 2 2 −1 | 1.6378 | 56.11 | 4 | 20.5 | 0.3 | 20.5 | 7.2 |
| 13 1 −2 | 1.6378 | 56.11 | 4 | 31.1 | 0.8 | 18.7 | 6.1 |
| 2 2 1 | 1.6277 | 56.49 | 4 | 60.4 | 3.0 | 32.7 | 18.3 |
| 5 1 3 | 1.6180 | 56.86 | 4 | 49.3 | 1.9 | 1.7 | 0.0 |
| 12 0 −3 | 1.6165 | 56.92 | 2 | 38.3 | 0.6 | 12.5 | 1.3 |
| 14 0 2 | 1.6152 | 56.97 | 2 | 81.1 | 2.6 | 23.1 | 4.5 |
| 6 2 0 | 1.6080 | 57.25 | 4 | 63.7 | 3.2 | 1.6 | 0.0 |
| 16 0 −2 | 1.6079 | 57.25 | 2 | 100.8 | 4.0 | 8.9 | 0.7 |
| 4 2 1 | 1.5921 | 57.87 | 4 | 4.2 | 0.0 | 13.9 | 3.2 |
| 18 0 0 | 1.5866 | 58.09 | 2 | 70.2 | 1.9 | 6.8 | 0.4 |
| 9 1 −3 | 1.5779 | 58.44 | 4 | 43.4 | 1.4 | 14.0 | 3.2 |
| 18 0 −1 | 1.5737 | 58.61 | 2 | 120.1 | 5.4 | 43.9 | 15.5 |
| 15 1 1 | 1.5683 | 58.84 | 4 | 132.1 | 12.9 | 21.0 | 7.1 |
| 6 2 −1 | 1.5668 | 58.90 | 4 | 4.0 | 0.0 | 19.5 | 6.1 |
| 7 1 3 | 1.5460 | 59.77 | 4 | 39.1 | 1.1 | 12.1 | 2.3 |
| 8 2 0 | 1.5410 | 59.98 | 4 | 49.3 | 1.7 | 5.1 | 0.4 |
| 6 2 1 | 1.5406 | 60.00 | 4 | 2.9 | 0.0 | 11.5 | 2.1 |
| 13 1 2 | 1.5188 | 60.95 | 4 | 36.0 | 0.9 | 18.1 | 5.0 |
| 8 2 −1 | 1.5087 | 61.40 | 4 | 45.4 | 1.4 | 28.2 | 11.9 |
| 0 0 4 | 1.5055 | 61.55 | 2 | 57.6 | 1.1 | 21.7 | 3.5 |
| 4 0 −4 | 1.5039 | 61.62 | 2 | 31.1 | 0.3 | 18.5 | 2.6 |
| 11 1 −3 | 1.5013 | 61.74 | 4 | 60.1 | 2.4 | 0.3 | 0.0 |
| 18 0 1 | 1.4976 | 61.91 | 2 | 50.4 | 0.8 | 30.6 | 7.0 |
| 17 1 −1 | 1.4945 | 62.05 | 4 | 26.3 | 0.5 | 19.1 | 5.4 |
| 0 2 2 | 1.4859 | 62.45 | 4 | 1.0 | 0.0 | 21.5 | 6.8 |
| 2 2 −2 | 1.4854 | 62.47 | 4 | 66.1 | 2.8 | 6.2 | 0.6 |
| 6 0 −4 | 1.4787 | 62.79 | 2 | 80.1 | 2.1 | 5.9 | 0.3 |
| 8 2 1 | 1.4776 | 62.84 | 4 | 37.1 | 0.9 | 29.3 | 12.5 |
| 2 2 2 | 1.4704 | 63.18 | 4 | 54.3 | 1.9 | 12.2 | 2.1 |
| 4 2 −2 | 1.4693 | 63.24 | 4 | 56.1 | 2.0 | 17.6 | 4.5 |
| 9 1 3 | 1.4670 | 63.35 | 4 | 48.3 | 1.5 | 0.9 | 0.0 |
| 18 0 −2 | 1.4657 | 63.41 | 2 | 64.8 | 1.3 | 27.7 | 5.5 |
| 12 0 3 | 1.4637 | 63.51 | 2 | 70.2 | 1.5 | 33.9 | 8.2 |
| 4 0 4 | 1.4441 | 64.47 | 2 | 128.0 | 5.0 | 48.2 | 16.3 |
| 10 2 −1 | 1.4417 | 64.59 | 4 | 14.0 | 0.1 | 16.4 | 3.8 |
| 4 2 2 | 1.4406 | 64.65 | 4 | 116.8 | 8.2 | 15.9 | 3.5 |
| 8 0 −4 | 1.4399 | 64.68 | 2 | 44.1 | 0.6 | 22.8 | 3.6 |
| 6 2 −2 | 1.4388 | 64.74 | 4 | 117.9 | 8.3 | 45.1 | 28.3 |
| 17 1 1 | 1.4324 | 65.06 | 4 | 47.7 | 1.3 | 11.4 | 1.8 |
| 20 0 0 | 1.4279 | 65.29 | 2 | 175.6 | 9.1 | 57.2 | 22.5 |
| 20 0 −1 | 1.4218 | 65.61 | 2 | 38.6 | 0.4 | 29.5 | 6.0 |
| 13 1 −3 | 1.4206 | 65.67 | 4 | 54.5 | 1.7 | 4.9 | 0.3 |
| 10 2 1 | 1.4079 | 66.34 | 4 | 0.2 | 0.0 | 12.4 | 2.1 |
| 15 1 2 | 1.4047 | 66.51 | 4 | 1.9 | 0.0 | 22.1 | 6.5 |
| 6 2 2 | 1.3988 | 66.83 | 4 | 3.4 | 0.0 | 9.4 | 1.2 |
| 8 2 −2 | 1.3965 | 66.95 | 4 | 67.5 | 2.5 | 3.6 | 0.2 |
| 6 0 4 | 1.3957 | 67.00 | 2 | 73.6 | 1.5 | 28.7 | 5.5 |
| 10 0 −4 | 1.3906 | 67.27 | 2 | 12.2 | 0.0 | 15.9 | 1.7 |
| 12 2 0 | 1.3879 | 67.43 | 4 | 74.7 | 3.1 | 13.0 | 2.2 |
| 11 1 3 | 1.3858 | 67.54 | 4 | 78.8 | 3.4 | 27.0 | 9.6 |
| 19 1 0 | 1.3759 | 68.09 | 4 | 44.1 | 1.0 | 33.2 | 14.3 |
| 1 1 4 | 1.3701 | 68.42 | 4 | 102.1 | 5.6 | 45.0 | 26.1 |
| 19 1 −1 | 1.3689 | 68.49 | 4 | 38.9 | 0.8 | 9.7 | 1.2 |
| 14 0 3 | 1.3640 | 68.77 | 2 | 13.6 | 0.0 | 15.4 | 1.5 |
| 20 0 1 | 1.3591 | 69.05 | 2 | 3.6 | 0.0 | 14.0 | 1.3 |
| 10 2 −2 | 1.3457 | 69.84 | 4 | 120.0 | 7.4 | 42.1 | 22.2 |

## Limits

Texture, absorption, anomalous scattering and diffuse scattering are left out. Each ordering is periodic, so lines that come only from its order would be weaker, broader or absent in a disordered sample. The neutron pattern is the nuclei's alone, with no magnetic lines. No separate long-range electric term is added to the phonons, so the splitting of longitudinal from transverse optical modes is missing at Γ and rough near it. Fluorescence from Fe would raise the background at this wavelength (copper Kα₁).
